# Compression and biaxial strain: GdTc4Pt12, polymorph F1

GdTc4Pt12 is treated as an alloy, with no charges.

## Compression and biaxial strain of GdTc4Pt12, polymorph F1

The elastic constants hold for small strains. These calculations go further, to see how the crystal stiffens under pressure, which of its bonds give way, and what it would cost to hold it to a substrate.

This polymorph has several orderings, and the values are for one of them: F1-1, 34 atoms in Cm, standing for 67% of the weight at 300 K.

### The set-up

The settings and the unstrained structure are those of the elastic constants: VASP with plane waves up to 600 eV and r²SCAN+rVV10 with a Hubbard U of 2.6 eV on Gd's f shell (fitted to HSE06's moment), in a cell of 34 atoms with a 8×4×2 k-mesh. In this calculation the cell at rest has no gap, so every cell's levels are filled by linear tetrahedra, whether or not its distortion opens one. There is no spin–orbit coupling. The spins are in the lowest collinear order that fits this cell. A larger cell may hold a lower one. Normal stresses first have the finite basis's offset taken off, which the strained cells put at 1.133 GPa, with tension positive, times the unstrained volume over the cell's own. The unstrained cell keeps a stress of -0.051 -0.037 -0.053 0.000 0.002 0.000 GPa, with tension positive and in the order xx, yy, zz, yz, xz, xy. All pressures, stresses and energies here are counted from the unstrained cell's. A relaxation starts from a guess in the open learned potential PET-OMat, as far as that stays near the start, and DFT takes it to forces under 10 meV/Å, or 20 after eight points. One that doesn't get there may end by repeating its best geometry. For each point the listings have VASP's last cycle, its energy in eV and its stress, and then the largest force. The stress is in kbar, in the order xx, yy, zz, xy, yz, zx, and is positive in compression, so a tenth of the mean of the first three is a pressure in GPa. The unstrained cell's last point was:

```
DAV:  14    -0.152455381921E+04   -0.11652E-06   -0.11568E-06 24180   0.292E-03
   1 F= -.15245538E+04 E0= -.15245538E+04  d E =0.000000E+00  mag=    14.1201
  in kB     -10.82014   -10.95666   -10.79088     0.00000    -0.00000    -0.02482
```

### Under pressure

At each pressure the cell and the atoms relax to the least enthalpy, E + PV. The cell keeps its atoms and whatever symmetry it has, so a transition that needs a larger or less symmetric one would not show. Space groups are those found within 0.01 Å.

At a target of 1.50 GPa the points were:

```
point 1
DAV:  30    -0.152453911703E+04    0.39543E-06   -0.27784E-06 28845   0.670E-03
   1 F= -.15245391E+04 E0= -.15245391E+04  d E =0.000000E+00  mag=    14.1235
  in kB       4.31253     4.15657     4.21838     0.00000    -0.00000    -0.09051
  largest force 6.2 meV/Å
```

The last point's cell, positions and forces are:

```
  volume of cell :      521.42
      direct lattice vectors                 reciprocal lattice vectors
     0.000000012 -3.889221100  0.000000000     0.061530971 -0.257120892  0.000073789
     8.125983094  1.944610575  0.005054100     0.123061941  0.000000000  0.000147577
    -0.019785400  0.000000000 16.498680500    -0.000037698  0.000000000  0.060610862

 POSITION                                       TOTAL-FORCE (eV/Angst)
 -----------------------------------------------------------------------------------
      7.08820     -1.94461      9.72191         0.001019      0.000000     -0.000707
      6.76296      0.00000     11.37032        -0.000967     -0.000000      0.001570
      1.05887     -1.94461     10.15442         0.003151      0.000000      0.003702
      2.27106      0.00000      4.49351         0.000031      0.000000      0.000208
      2.77639      0.00000     10.55318        -0.005999     -0.000000     -0.000181
      0.11693      0.00000      5.78756        -0.000273     -0.000000     -0.003320
      5.36769      0.00000      9.27830         0.001669      0.000000     -0.000853
      0.57613     -1.94461      4.16097        -0.000242     -0.000000      0.000776
      1.51467     -1.94461      0.03549         0.005396      0.000000      0.003109
      5.72762      0.00000     15.54042        -0.004800     -0.000000     -0.001484
      3.89221      0.00000      6.82764         0.000942      0.000000      0.000218
      2.85679     -1.94461      2.64914         0.004574      0.000000     -0.002207
      0.02220     -1.94461     13.90758         0.004362      0.000000      0.000885
      4.72972      0.00000      3.12577        -0.001424     -0.000000     -0.003215
      6.34814      0.00000      5.44320        -0.003343     -0.000000      0.000258
      3.45918      0.00000      0.66375        -0.001679     -0.000000     -0.004903
      0.94802      0.00000      2.18984        -0.002010     -0.000000     -0.001347
      4.33183     -1.94461      4.98130        -0.003208     -0.000000      0.000706
      1.36747      0.00000      8.32130         0.002149      0.000000     -0.001227
      1.89598      0.00000     14.43494         0.002048      0.000000      0.000357
      0.47711      0.00000     11.96155         0.002699      0.000000      0.001408
      5.35976     -1.94461      1.19498        -0.000514     -0.000000     -0.000341
      7.23117      0.00000      1.66557        -0.002578     -0.000000      0.000530
      3.79284     -1.94461     14.82070         0.002220      0.000000      0.004737
      5.80944     -1.94461      7.37983         0.003319      0.000000      0.001414
      6.27430     -1.94461     13.39827        -0.001668     -0.000000      0.001336
      3.36874     -1.94461      8.76506        -0.001281     -0.000000      0.001416
      7.66816      0.00000      7.84286        -0.001495     -0.000000     -0.002492
      4.32755      0.00000     12.93271        -0.002278     -0.000000      0.000537
      1.96524     -1.94461      6.35562         0.001092      0.000000     -0.000905
      6.74284     -1.94461      3.57537         0.000807      0.000000     -0.003037
      4.82723     -1.94461     11.06448        -0.003712     -0.000000     -0.001567
      2.44144     -1.94461     12.41169         0.002618      0.000000      0.005473
      7.67399     -1.94461     16.02814        -0.000625     -0.000000     -0.000854
 -----------------------------------------------------------------------------------
    total drift:                                0.003056      0.000045      0.000514
```

At a target of 3.00 GPa the points were:

```
point 1
DAV:  30    -0.152449565899E+04   -0.28238E-06   -0.28809E-06 26790   0.623E-03
   1 F= -.15244957E+04 E0= -.15244957E+04  d E =0.000000E+00  mag=    14.1256
  in kB      19.41704    19.17406    19.13494    -0.00000     0.00000    -0.15591
  largest force 13.1 meV/Å
point 2
DAV:   9    -0.152449597891E+04   -0.16944E-05   -0.38388E-06 25980   0.830E-03
   1 F= -.15244960E+04 E0= -.15244960E+04  d E =0.000000E+00  mag=    14.1256
  in kB      19.31434    19.13660    19.18823    -0.00000     0.00000    -0.04878
  largest force 4.1 meV/Å
```

The last point's cell, positions and forces are:

```
  volume of cell :      518.38
      direct lattice vectors                 reciprocal lattice vectors
    -0.000000012 -3.883631228 -0.000000000     0.061640015 -0.257490977  0.000089947
     8.111609451  1.941815589  0.002941961     0.123280032 -0.000000000  0.000179895
    -0.024011907  0.000000000 16.455120187    -0.000022041 -0.000000000  0.060771326

 POSITION                                       TOTAL-FORCE (eV/Angst)
 -----------------------------------------------------------------------------------
      7.07696     -1.94182      9.69610         0.000440     -0.000000      0.000030
      6.75029     -0.00000     11.34341         0.000138     -0.000000     -0.000232
      1.05441     -1.94182     10.12988         0.000110     -0.000000     -0.000508
      2.26646     -0.00000      4.47864        -0.000988      0.000000     -0.000631
      2.77293     -0.00000     10.52812         0.001494     -0.000000      0.000196
      0.11308     -0.00000      5.77152        -0.001168      0.000000      0.001103
      5.35520     -0.00000      9.25283         0.000511     -0.000000     -0.000816
      0.57135     -1.94182      4.14521         0.000486     -0.000000     -0.000942
      1.50762     -1.94182      0.03545         0.001246     -0.000000     -0.000054
      5.71708     -0.00000     15.49751        -0.000847      0.000000      0.000202
      3.88316     -0.00000      6.80863         0.000617     -0.000000      0.001002
      2.84974     -1.94182      2.63550         0.000690     -0.000000     -0.000029
      0.02153     -1.94182     13.87381         0.001881     -0.000000     -0.000182
      4.71757     -0.00000      3.11021        -0.001981      0.000000     -0.000849
      6.33236     -0.00000      5.42466        -0.001181      0.000000      0.000877
      3.44749     -0.00000      0.64868        -0.000182      0.000000     -0.004092
      0.94326     -0.00000      2.17899        -0.000213      0.000000     -0.000854
      4.32032     -1.94182      4.96446        -0.001409      0.000000      0.001565
      1.36519     -0.00000      8.29842        -0.000430      0.000000     -0.000077
      1.89293     -0.00000     14.40137         0.001921     -0.000000     -0.000923
      0.47740     -0.00000     11.93442         0.001133     -0.000000      0.000715
      5.34426     -1.94182      1.18364        -0.001573      0.000000     -0.000586
      7.21345     -0.00000      1.65752        -0.001396      0.000000     -0.000143
      3.78709     -1.94182     14.79372         0.000551     -0.000000      0.002231
      5.79828     -1.94182      7.35766        -0.000487      0.000000      0.000392
      6.26145     -1.94182     13.36513         0.000579     -0.000000     -0.000347
      3.36169     -1.94182      8.74153         0.001018     -0.000000      0.000639
      7.65365     -0.00000      7.81919         0.000115     -0.000000      0.001027
      4.31854     -0.00000     12.90265        -0.001077      0.000000      0.000313
      1.95914     -1.94182      6.33749        -0.000749      0.000000      0.000106
      6.72586     -1.94182      3.56049        -0.001305      0.000000     -0.000633
      4.81684     -1.94182     11.03619         0.000449     -0.000000     -0.000517
      2.43723     -1.94182     12.38540         0.001712     -0.000000      0.002837
      7.65571     -1.94182     15.98410        -0.000103      0.000000     -0.000818
 -----------------------------------------------------------------------------------
    total drift:                                0.001725      0.001747      0.000733
```

Together, the points are:

| pressure (GPa) | volume (Å³/atom) | energy (meV/atom) | a, b, c (Å) | space group | cell's moment (μB) | largest atom's moment (μB) | Gd–Pt (Å) | Pt–Pt (Å) | Pt–Tc (Å) | Tc–Tc (Å) |
| --- | --- | --- | --- | --- | --- | --- | --- | --- | --- | --- |
| 0.000 | 15.430 | 0.00 | 16.2835, 3.8951, 16.5427 | Cm | 14.12 | 7.02 | 2.8987 | 2.8119 | 2.7690 | 2.6547 |
| 1.515 | 15.336 | 0.43 | 16.2520, 3.8892, 16.4987 | Cm | 14.12 | 7.02 | 2.8897 | 2.8060 | 2.7639 | 2.6514 |
| 3.021 | 15.246 | 1.70 | 16.2232, 3.8836, 16.4551 | Cm | 14.12 | 7.02 | 2.8808 | 2.8003 | 2.7593 | 2.6482 |

By 3.02 GPa the crystal's lengths have changed by -0.40% on average, and its mean bond lengths by -0.62% for Gd–Pt, -0.41% for Pt–Pt, -0.35% for Pt–Tc and -0.25% for Tc–Tc. The columns of bonds follow the same pairs of atoms at every pressure, those that at rest are within 1.2 times an atom's nearest distance and under 1 Å longer than the sum of the covalent radii.

The Birch–Murnaghan equation of third order is P = (3K/2)(x⁷ − x⁵)[1 + (3/4)(K′ − 4)(x² − 1)], with x = (V₀/V)^(1/3). With V₀ held at 15.430 Å³/atom, a fit to 3 points gives K = 243.0 GPa and K′ = 6.29. It returns the pressures 0.000 1.515 3.021 GPa, and misses none by more than 0.000. A single crystal under pressure has the same stress everywhere, so K should equal Reuss's bound from the elastic tensor, which is 240.2 GPa.

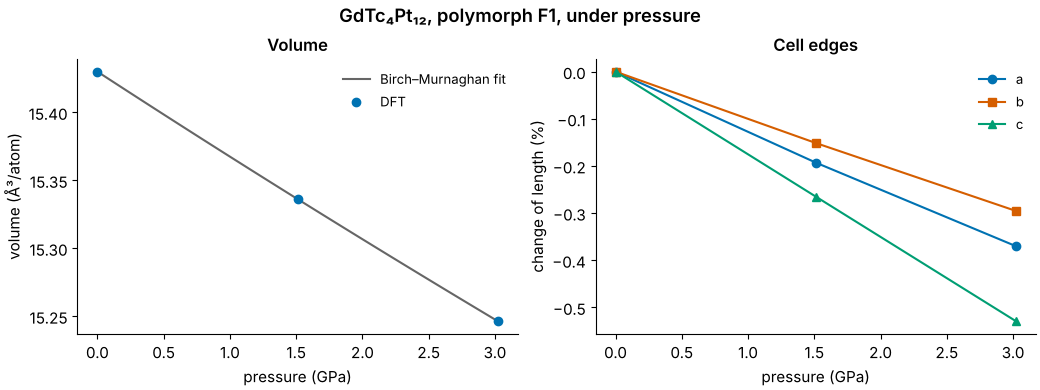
The volume of polymorph F1 against pressure (left), and the change in its cell's edges (right). That is the conventional Cm cell of these runs, whose a, b and c at rest are 16.28, 3.90 and 16.54 Å. At 3.02 GPa the volume is 1.2% smaller than at rest.

### As a strained film

The (0 0 1) planes are the lattice's most widely spaced, with the normal (0.00, 0.00, 1.00), and are the one orientation tried for a film. That plane is stretched or squeezed equally in all directions, as a substrate would hold it, with a positive misfit for a stretch, while the atoms, the thickness and the tilt of the cell's third axis relax. The cell is bulk crystal, with no surface or interface.

At a misfit of -2.0% the points were:

```
point 1
DAV:  29    -0.152406815296E+04    0.72375E-05   -0.96840E-05 51525   0.386E-02
   1 F= -.15240682E+04 E0= -.15240682E+04  d E =0.000000E+00  mag=    14.1754
  in kB      66.72554    65.67648   -10.72337     0.00000     0.00000     2.27971
  largest force 94.2 meV/Å
point 2
DAV:  18    -0.152407673183E+04    0.46835E-06   -0.98856E-07 23385   0.498E-03
   1 F= -.15240767E+04 E0= -.15240767E+04  d E =0.000000E+00  mag=    14.1783
  in kB      61.51540    60.64971   -12.14338     0.00000     0.00000     0.43962
  largest force 46.7 meV/Å
point 3
DAV:  13    -0.152407850555E+04    0.19807E-06   -0.10016E-05 47055   0.153E-02
   1 F= -.15240785E+04 E0= -.15240785E+04  d E =0.000000E+00  mag=    14.1796
  in kB      61.14792    60.96182    -8.91014     0.00000     0.00000     0.29888
  largest force 25.9 meV/Å
point 4
DAV:  14    -0.152407871351E+04   -0.13271E-05   -0.25373E-06 25305   0.771E-03
   1 F= -.15240787E+04 E0= -.15240787E+04  d E =0.000000E+00  mag=    14.1788
  in kB      58.46828    58.67156   -10.40410    -0.00000    -0.00000    -0.18603
  largest force 26.6 meV/Å
point 5
DAV:  12    -0.152407889847E+04   -0.39772E-06   -0.56786E-06 30450   0.150E-02
   1 F= -.15240789E+04 E0= -.15240789E+04  d E =0.000000E+00  mag=    14.1798
  in kB      58.16075    58.19816   -11.71145    -0.00000    -0.00000    -0.04066
  largest force 6.9 meV/Å
point 6
DAV:  12    -0.152407893322E+04   -0.39986E-06   -0.10881E-06 22665   0.516E-03
   1 F= -.15240789E+04 E0= -.15240789E+04  d E =0.000000E+00  mag=    14.1796
  in kB      58.41294    58.46896   -11.14669    -0.00000     0.00000     0.23645
  largest force 6.5 meV/Å
```

The last point's cell, positions and forces are:

```
  volume of cell :      519.38
      direct lattice vectors                 reciprocal lattice vectors
     0.000000012 -3.817230700 -0.000000000     0.062666296 -0.261970019 -0.000201934
     7.978901761  1.908615375  0.040657884     0.125332590  0.000000000 -0.000403868
     0.054951404  0.000000000 17.053119557    -0.000298817 -0.000000000  0.058641260

 POSITION                                       TOTAL-FORCE (eV/Angst)
 -----------------------------------------------------------------------------------
      6.98796     -1.90862     10.06289         0.002804      0.000000     -0.000840
      6.62732      0.00000     11.74554         0.003291      0.000000      0.005072
      1.03600     -1.90862     10.47193         0.003495      0.000000      0.000891
      2.30420      0.00000      4.68131        -0.005115     -0.000000     -0.004070
      2.73691      0.00000     10.88287         0.005027      0.000000      0.002394
      0.15319      0.00000      5.99306        -0.003617     -0.000000     -0.001510
      5.28610      0.00000      9.59922         0.002961      0.000000      0.000787
      0.62244     -1.90862      4.34859        -0.002415     -0.000000     -0.003814
      1.58397     -1.90862      0.03957        -0.003089     -0.000000     -0.001118
      5.60388      0.00000     16.08962         0.001093      0.000000      0.000935
      3.85971      0.00000      7.09407         0.001103      0.000000      0.000560
      2.88211     -1.90862      2.83276        -0.001414     -0.000000     -0.004007
      7.99799      0.00000     14.41283        -0.000249     -0.000000     -0.000493
      4.75963      0.00000      3.33297        -0.003792     -0.000000     -0.004127
      6.28079      0.00000      5.70107        -0.001172     -0.000000     -0.000543
      3.46327      0.00000      0.93455        -0.001127     -0.000000      0.004254
      1.00886      0.00000      2.32208        -0.002491     -0.000000      0.001474
      4.31474     -1.90862      5.20743        -0.000611     -0.000000     -0.002151
      1.38909      0.00000      8.59808         0.001030      0.000000     -0.001486
      1.86734      0.00000     14.87464         0.001093      0.000000     -0.000985
      0.45213      0.00000     12.32281         0.000921      0.000000      0.002060
      5.34250     -1.90862      1.29954        -0.000805     -0.000000      0.001025
      7.19016      0.00000      1.73939        -0.001997     -0.000000      0.001422
      3.72801     -1.90862     15.13486        -0.001028     -0.000000     -0.000554
      5.73903     -1.90862      7.67819        -0.000095     -0.000000     -0.000446
      6.16514     -1.90862     13.82400         0.002697      0.000000     -0.000025
      3.32518     -1.90862      9.05817         0.001926      0.000000     -0.002373
      7.56526      0.00000      8.13990        -0.000838     -0.000000     -0.000254
      4.26398      0.00000     13.29725         0.001738      0.000000      0.003037
      1.96140     -1.90862      6.58519        -0.002141     -0.000000     -0.000467
      6.70252     -1.90862      3.75535        -0.001816     -0.000000     -0.000282
      4.72876     -1.90862     11.40754         0.002608      0.000000      0.000857
      2.36522     -1.90862     12.76327         0.002468      0.000000      0.004627
      7.61407     -1.90862     16.59590        -0.000442     -0.000000      0.000151
 -----------------------------------------------------------------------------------
    total drift:                                0.001692      0.000185      0.000250
```

At a misfit of +2.0% the points were:

```
point 1
DAV:  28    -0.152412165639E+04   -0.15022E-05   -0.53915E-06 31635   0.987E-03
   1 F= -.15241217E+04 E0= -.15241217E+04  d E =0.000000E+00  mag=    14.1311
  in kB     -74.10410   -75.69964   -10.49609    -0.00000     0.00000    -1.39761
  largest force 59.8 meV/Å
point 2
DAV:  13    -0.152412439348E+04   -0.40411E-07   -0.38041E-06 28500   0.113E-02
   1 F= -.15241244E+04 E0= -.15241244E+04  d E =0.000000E+00  mag=    14.1381
  in kB     -73.13627   -75.50031   -10.90075    -0.00000     0.00000    -0.05197
  largest force 11.9 meV/Å
point 3
DAV:  13    -0.152412448829E+04   -0.61208E-06   -0.93412E-07 24060   0.449E-03
   1 F= -.15241245E+04 E0= -.15241245E+04  d E =0.000000E+00  mag=    14.1368
  in kB     -72.97462   -75.31414   -10.56686    -0.00000     0.00000     0.03467
  largest force 5.1 meV/Å
```

The last point's cell, positions and forces are:

```
  volume of cell :      533.28
      direct lattice vectors                 reciprocal lattice vectors
    -0.000000012 -3.973036100  0.000000000     0.060208044 -0.251696681 -0.000020812
     8.304544120  1.986518025  0.017634061     0.120416090 -0.000000000 -0.000041625
     0.005587035  0.000000000 16.162690142    -0.000131378  0.000000000  0.061870934

 POSITION                                       TOTAL-FORCE (eV/Angst)
 -----------------------------------------------------------------------------------
      7.24172     -1.98652      9.53252         0.001124     -0.000000      0.000638
      6.95124     -0.00000     11.15616        -0.000359      0.000000      0.002401
      1.14038     -1.98652      9.95731         0.000741     -0.000000      0.000815
      2.29616     -0.00000      4.40296        -0.002964      0.000000     -0.000088
      2.83988     -0.00000     10.35280        -0.000849      0.000000      0.000324
      0.13442     -0.00000      5.66692        -0.000073      0.000000     -0.000469
      5.52604     -0.00000      9.09899         0.001085     -0.000000      0.000280
      0.59442     -1.98652      4.06520         0.005046     -0.000000     -0.000973
      1.52227     -1.98652      0.03034         0.001705     -0.000000     -0.000920
      5.89982     -0.00000     15.23559        -0.001377      0.000000      0.000639
      3.98693     -0.00000      6.67988        -0.001095      0.000000     -0.000719
      2.90363     -1.98652      2.58664         0.000884     -0.000000     -0.000302
      0.06355     -1.98652     13.62416        -0.000448      0.000000      0.000275
      4.80199     -0.00000      3.05480        -0.000413      0.000000      0.000435
      6.50289     -0.00000      5.32085        -0.000093      0.000000     -0.000804
      3.51243     -0.00000      0.60945         0.000003     -0.000000      0.000145
      0.94346     -0.00000      2.13012         0.000081     -0.000000     -0.000720
      4.42613     -1.98652      4.87446        -0.000255      0.000000     -0.001548
      1.38063     -0.00000      8.16109         0.000951     -0.000000     -0.000166
      1.98318     -0.00000     14.15162         0.000380     -0.000000      0.000034
      0.51781     -0.00000     11.72343         0.001188     -0.000000      0.001949
      5.45633     -1.98652      1.16994        -0.001131      0.000000      0.000006
      7.36837     -0.00000      1.64971         0.000055     -0.000000      0.000193
      3.92542     -1.98652     14.58085        -0.000563      0.000000     -0.000832
      5.94286     -1.98652      7.21803         0.001117     -0.000000     -0.001803
      6.45673     -1.98652     13.14987        -0.000865      0.000000      0.000943
      3.47056     -1.98652      8.59748        -0.000438      0.000000      0.000787
      7.84459     -0.00000      7.69881         0.000547     -0.000000     -0.000140
      4.44808     -0.00000     12.69301        -0.000697      0.000000     -0.000291
      2.02174     -1.98652      6.23698         0.000098     -0.000000     -0.001646
      6.88359     -1.98652      3.50733        -0.000661      0.000000      0.000736
      4.97862     -1.98652     10.86372        -0.002591      0.000000      0.001584
      2.54778     -1.98652     12.19114        -0.000191      0.000000     -0.000482
      7.86533     -1.98652     15.70997         0.000060     -0.000000     -0.000280
 -----------------------------------------------------------------------------------
    total drift:                               -0.000394      0.000048      0.002146
```

The stress that the unstrained cell keeps does work on any strain, which would favour one sign. So the strain energy is the energy less V₀ σ₀:ε, where ε is the whole strain of the relaxed cell. Together, the points are:

| misfit (%) | energy (meV/atom) | strain energy (meV/atom) | from the elastic tensor (meV/atom) | mean tension in the plane (GPa) | strain along the normal (%) | space group | cell's moment (μB) | largest atom's moment (μB) |
| --- | --- | --- | --- | --- | --- | --- | --- | --- |
| -2.0 | 13.97 | 13.96 | 13.35 | -6.944 | 3.08 | Cm | 14.18 | 7.03 |
| 0.0 | 0.00 | 0.00 | 0.00 | 0.000 | 0.00 | Cm | 14.12 | 7.02 |
| 2.0 | 12.63 | 12.68 | 13.35 | 6.344 | -2.30 | Cm | 14.14 | 7.03 |

The elastic tensor gives this plane a biaxial modulus M of 346.7 GPa, an energy of M e² per volume, and a strain along the normal of -1.26 e. The strain energies depart from that as the response stops being linear.

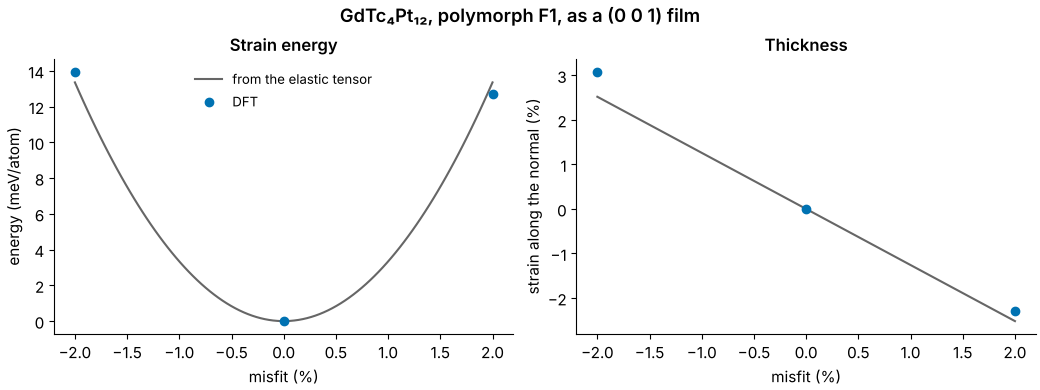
The strain energy of polymorph F1 when its (0 0 1) plane is stretched or squeezed equally in all directions (left), and its strain along the normal (right). The grey lines are what the elastic tensor predicts.

### Runs that are left out

The relaxation at 7 GPa did not finish, and is left out. Its last point was:

```
DAV:  41    -0.152425746639E+04    0.99567E-05   -0.10133E-05 24930   0.219E-02
   1 F= -.15242575E+04 E0= -.15242575E+04  d E =0.000000E+00  mag=    14.1347
  in kB      59.58294    59.43502    59.64279    -0.00000     0.00000    -0.02318
```

The last point's cell, positions and forces are:

```
  volume of cell :      510.82
      direct lattice vectors                 reciprocal lattice vectors
    -0.000000012 -3.869147500 -0.000000000     0.061930704 -0.258454867  0.000120180
     8.073541406  1.934573725 -0.000937900     0.123861410 -0.000000000  0.000240361
    -0.031733400 -0.000000000 16.352695600     0.000007104 -0.000000000  0.061152011

 POSITION                                       TOTAL-FORCE (eV/Angst)
 -----------------------------------------------------------------------------------
      7.04827     -1.93457      9.63588        -0.001147      0.000000     -0.002489
      6.71818     -0.00000     11.27996        -0.000988      0.000000     -0.001814
      1.04344     -1.93457     10.07037        -0.002372      0.000000     -0.002538
      2.25504     -0.00000      4.44499         0.001214     -0.000000      0.001342
      2.76686     -0.00000     10.46816        -0.000577      0.000000     -0.001577
      0.10423     -0.00000      5.73559         0.001817     -0.000000      0.002233
      5.32228     -0.00000      9.19383         0.000363     -0.000000     -0.002074
      0.56060     -1.93457      4.10911         0.000767     -0.000000      0.001902
      1.49165     -1.93457      0.03429         0.000397     -0.000000     -0.002101
      5.69012     -0.00000     15.39780        -0.000534      0.000000      0.001397
      3.86008     -0.00000      6.76477         0.000669     -0.000000      0.002235
      2.83186     -1.93457      2.60617         0.003042     -0.000000     -0.001235
      0.02042     -1.93457     13.79326        -0.000765      0.000000      0.000025
      4.68866     -0.00000      3.07754         0.002268     -0.000000     -0.002718
      6.29303     -0.00000      5.38322         0.000738     -0.000000      0.002847
      3.41995     -0.00000      0.62129         0.002360     -0.000000      0.000602
      0.93306     -0.00000      2.15423         0.000342     -0.000000     -0.001683
      4.29228     -1.93457      4.92687         0.001598     -0.000000      0.001658
      1.36011     -0.00000      8.24498        -0.000865      0.000000     -0.000901
      1.88532     -0.00000     14.32042        -0.001160      0.000000     -0.002040
      0.47878     -0.00000     11.86878        -0.002027      0.000000      0.000345
      5.30680     -1.93457      1.15874         0.000037     -0.000000      0.001391
      7.17008     -0.00000      1.63932        -0.001010      0.000000     -0.000674
      3.77187     -1.93457     14.72469        -0.002280      0.000000     -0.001518
      5.76877     -1.93457      7.30649         0.000821     -0.000000      0.002800
      6.22963     -1.93457     13.28742        -0.000996      0.000000      0.000477
      3.34470     -1.93457      8.68629        -0.000660      0.000000     -0.003266
      7.61612     -0.00000      7.76510        -0.001217      0.000000      0.002313
      4.29685     -0.00000     12.83051        -0.000939      0.000000      0.000690
      1.94399     -1.93457      6.29586         0.001420     -0.000000      0.003194
      6.68374     -1.93457      3.52783         0.000473     -0.000000     -0.001359
      4.79198     -1.93457     10.97017         0.001367     -0.000000      0.000371
      2.42627     -1.93457     12.32026        -0.001516      0.000000      0.001877
      7.61114     -1.93457     15.88111        -0.000639      0.000000      0.000289
 -----------------------------------------------------------------------------------
    total drift:                               -0.000022     -0.000024      0.000336
```

### How far to trust it

These runs follow this polymorph alone, in its own cell and symmetry, so they would miss most transitions.
